# The defects' optical transitions: AlAsXeO5, polymorph S16

The nominal charges in AlAsXeO5 are Al +3, As +5, Xe +2 and O -2.

Light moves an electron faster than the atoms can follow. So a defect absorbs at its level's distance from a band plus the energy by which its new charge then relaxes, and emits at that distance less the relaxation of its old one. Each of those relaxation energies needs one charge calculated with the atoms where the other charge had left them.

The supercell of 128 atoms, the settings of VASP's r²SCAN+rVV10, the formation energy and the crystal's chemical potentials are those of the native point defects. There the perfect cell's energy was −1383.3709 eV, and the band edges gave E_v = −2.857 eV and a gap of 2.23 eV.

The nominal charges, +3 for Al, +5 for As, +2 for Xe and −2 for O, balance the formula and choose the charges and dopants that are tried. They needn't be the ions' real ones. Here they aren't: there is free, neutral Xe, with no neighbour within 4.2 Å. So a count of extra electrons or holes, or the name of donor or acceptor, is only formal, and a defect's natural charge may be missing.

In such a cell the atoms screen the old charge q′, and only the electrons screen the new one, q. A unit charge's images cost 0.4377 eV with the electronic permittivity (the mean over directions of the one that DFT gave for the dielectric response, with principal values of 2.19, 2.19 and 2.19) and 0.2820 eV with the static one, so the relaxed atoms hold a charge p = −q′(1 − 0.2820/0.4377). After Gake, Kumagai, Freysoldt and Oba, the correction is then the old charge's own, less 0.4377(q′ + p)², plus 0.4377(q + p)², less (q + p)C + (q − q′)C′. C is the constant by which the sudden change of potential at the far atoms differs from a point charge's, and C′ is the old charge's such constant, from its table. That point charge is put on the atom with the largest share of the orbital, if that is over a quarter, and otherwise on the defect. A transition's error bar has those two constants' scatter and the two states' change with k. Levels in the gap were taken with common defects first. The list needn't be complete, and some of its defects may be rare.

## The Al-on-As antisite (0/−1)

Among the native defects, the two relaxed states gave these values.

| State | E_defect − E_perfect (eV) | Far atoms' constant (V) | E_corr (eV) | E_f against the pure elements, at E_F = 0 (eV) |
|---|---|---|---|---|
| Al-on-As antisite at 0 | 8.107 | 0.000 | 0.000 | 0.18 |
| Al-on-As antisite at −1 | 6.114 | 0.070 | 0.352 | 1.40 |

At charge 0, with the atoms of charge −1, VASP ended with these iterations and levels, in eV.

```
       N       E                     dE             d eps       ncg     rms          rms(c)
...
DAV:  23    -0.137488062905E+04   -0.24271E-02   -0.12858E-02  2144   0.215E-01    0.551E-01
DAV:  24    -0.137488048252E+04    0.14652E-03   -0.79790E-03  1896   0.156E-01    0.274E-01
DAV:  25    -0.137488112393E+04   -0.64141E-03   -0.36121E-03  1952   0.154E-01    0.288E-01
DAV:  26    -0.137488073984E+04    0.38409E-03   -0.15332E-03  1240   0.104E-01    0.165E-01
DAV:  27    -0.137488048302E+04    0.25683E-03   -0.78111E-04  1064   0.100E-01    0.101E-01
DAV:  28    -0.137488033453E+04    0.14848E-03   -0.56693E-04   888   0.878E-02
   1 F= -.13748803E+04 E0= -.13748775E+04  d E =-.575401E-02  mag=     2.0000

  free  energy   TOTEN  =     -1374.88033453 eV
  energy  without entropy=    -1374.87458053  energy(sigma->0) =    -1374.87745753

 spin component 1
 k-point     1 :       0.1880    0.1870    0.5000
  band No.  band energies     occupation
    363      -2.9774      1.00000
    364      -2.9513      1.00000
    365      -2.9496      1.00000
    366      -2.9481      1.00000
    367      -2.9442      1.00000
    368      -2.9420      1.00000
    369      -0.7258      0.00000
    370      -0.7201      0.00000
    371      -0.7041      0.00000
    372      -0.7001      0.00000
    373      -0.5722      0.00000
    374      -0.5696      0.00000
 spin component 2
 k-point     1 :       0.1880    0.1870    0.5000
  band No.  band energies     occupation
    361      -2.9438      0.99919
    362      -2.9366      0.99588
    363      -2.9321      0.98996
    364      -2.9292      0.98272
    365      -2.9273      0.97639
    366      -2.9235      0.95656
    367      -2.8811      0.09930
    368      -2.3821      0.00000
    369      -0.7284      0.00000
    370      -0.7205      0.00000
    371      -0.7147      0.00000
    372      -0.7079      0.00000
```

This single point took 18 min of wall time on 16 CPU cores. Its potentials at the atoms were these, and are compared with those of the old charge's relaxed cell. Its atoms are O 1 to 80, Al 81 to 97, As 98 to 112 and Xe 113 to 128.

```
       1 -80.4412       2 -83.6406       3 -80.2188       4 -80.1502       5 -80.1138
       6 -79.9920       7 -80.3269       8 -80.3283       9 -80.3150      10 -83.9100
      11 -79.3775      12 -83.9140      13 -80.4370      14 -80.4373      15 -80.4346
      16 -80.4096      17 -79.5500      18 -79.6346      19 -79.9091      20 -83.7264
      21 -80.4456      22 -83.7289      23 -80.2242      24 -79.9870      25 -79.9882
      26 -80.0435      27 -80.3280      28 -80.3281      29 -80.3189      30 -83.9146
      31 -80.2377      32 -83.9096      33 -80.4374      34 -80.4169      35 -80.4161
      36 -80.4202      37 -80.2356      38 -80.2213      39 -80.1589      40 -83.6466
      41 -80.4415      42 -83.5573      43 -80.2248      44 -79.9966      45 -79.9996
      46 -79.9923      47 -80.3304      48 -80.3254      49 -80.3215      50 -83.9131
      51 -80.2015      52 -83.8976      53 -80.4425      54 -80.4191      55 -80.4146
      56 -80.4132      57 -80.1031      58 -80.0550      59 -80.0862      60 -83.7783
      61 -80.4404      62 -83.7832      63 -80.2297      64 -80.0525      65 -80.0491
      66 -80.0475      67 -80.3303      68 -80.3288      69 -80.3198      70 -83.8979
      71 -80.2458      72 -83.9124      73 -80.4507      74 -80.4458      75 -80.4371
      76 -80.4394      77 -80.1356      78 -80.1332      79 -80.1793      80 -83.5565
      81 -83.3871      82 -82.8206      83 -82.9294      84 -83.4522      85 -83.3876
      86 -83.1083      87 -83.0554      88 -83.4435      89 -82.0118      90 -83.3882
      91 -83.1001      92 -82.9519      93 -83.4445      94 -83.3905      95 -83.1058
      96 -83.1778      97 -83.4451      98 -62.3001      99 -62.0266     100 -62.3742
     101 -62.3033     102 -62.0035     103 -62.1100     104 -62.3713     105 -62.3009
     106 -62.0190     107 -62.0418     108 -62.3736     109 -62.3013     110 -62.0383
     111 -62.1032     112 -62.3901     113   3.3894     114   3.5132     115   3.4223
     116   3.4091     117   3.5262     118   3.4360     119   3.3978     120   3.3794
     121   3.3974     122   3.5456     123   3.4198     124   3.3985     125   3.5170
     126   3.4280     127   3.5459     128   3.4070
```

Here p = 0.356, and C = 0.117 V with a scatter of 0.148 V, so the correction is 0.352 − 0.4377 × (−0.644)² + 0.4377 × (0.356)² − (0.356)(0.117) − (+1)(0.070) = +0.114 eV. Charge 0 then relaxes by (−1374.8775 + (0.114)) − (−1375.2635 + (0.000)) = 0.50 eV.

At charge −1, with the atoms of charge 0, VASP ended with these iterations and levels, in eV.

```
       N       E                     dE             d eps       ncg     rms          rms(c)
DAV:   1    -0.137684362597E+04   -0.13768E+04   -0.12826E-02  1160   0.212E-01    0.330E+00
DAV:   2    -0.137683533764E+04    0.82883E-02   -0.41030E-02  1216   0.265E-01    0.565E+00
DAV:   3    -0.137678629329E+04    0.49044E-01   -0.70821E-02  1144   0.230E-01    0.202E+00
DAV:   4    -0.137683381510E+04   -0.47522E-01   -0.22955E-02  1088   0.240E-01    0.818E-01
DAV:   5    -0.137683938188E+04   -0.55668E-02   -0.10447E-02  1240   0.166E-01    0.932E-01
DAV:   6    -0.137683919504E+04    0.18684E-03   -0.68598E-04   880   0.130E-01
   1 F= -.13768392E+04 E0= -.13768380E+04  d E =-.230332E-02  mag=     1.0000

  free  energy   TOTEN  =     -1376.83919504 eV
  energy  without entropy=    -1376.83689172  energy(sigma->0) =    -1376.83804338

 spin component 1
 k-point     1 :       0.1880    0.1870    0.5000
  band No.  band energies     occupation
    363      -2.3307      1.00000
    364      -2.1682      1.00000
    365      -2.0220      1.00000
    366      -1.8591      1.00000
    367      -1.5739      1.00000
    368      -1.4243      1.00000
    369      -1.0331      0.00000
    370      -1.0277      0.00000
    371      -1.0031      0.00000
    372      -1.0011      0.00000
    373       0.2016      0.00000
    374       0.2263      0.00000
 spin component 2
 k-point     1 :       0.1880    0.1870    0.5000
  band No.  band energies     occupation
    362      -2.2778      1.00000
    363      -1.9043      1.00000
    364      -1.7583      1.00000
    365      -1.5145      1.00000
    366      -1.3472      1.00000
    367      -0.8774      0.96273
    368      -0.8269      0.03719
    369      -0.7987      0.00008
    370      -0.7687      0.00000
    371      -0.7522      0.00000
    372      -0.7284      0.00000
    373      -0.0663      0.00000
```

This single point took 94 min of wall time on 16 CPU cores. Its potentials at the atoms were these, and are compared with those of the old charge's relaxed cell. Its atoms are O 1 to 80, Al 81 to 97, As 98 to 112 and Xe 113 to 128.

```
       1 -80.7608       2 -82.8644       3 -79.6506       4 -79.7476       5 -79.6282
       6 -79.8998       7 -80.7992       8 -80.7962       9 -80.7667      10 -83.8661
      11 -77.8979      12 -84.2083      13 -80.6989      14 -80.4120      15 -80.4051
      16 -80.4388      17 -78.0425      18 -77.0390      19 -77.2956      20 -82.9278
      21 -80.7810      22 -82.9044      23 -79.5615      24 -79.8414      25 -79.8359
      26 -79.6380      27 -80.8052      28 -80.8127      29 -80.8214      30 -84.1912
      31 -79.7203      32 -83.8729      33 -80.6618      34 -80.4098      35 -80.4224
      36 -80.3750      37 -79.4444      38 -79.3931      39 -79.5138      40 -82.8917
      41 -80.7605      42 -83.2472      43 -79.5277      44 -79.8154      45 -79.8771
      46 -79.8160      47 -80.7987      48 -80.8037      49 -80.7747      50 -83.8218
      51 -79.7517      52 -84.2317      53 -80.6910      54 -80.4282      55 -80.4288
      56 -80.4349      57 -79.3529      58 -79.4930      59 -79.6135      60 -82.9906
      61 -80.7828      62 -82.9680      63 -79.9010      64 -79.9389      65 -79.9541
      66 -79.9274      67 -80.8002      68 -80.7968      69 -80.8139      70 -84.2166
      71 -79.7655      72 -83.8264      73 -80.6584      74 -80.4196      75 -80.4007
      76 -80.3832      77 -79.5973      78 -79.6311      79 -79.3847      80 -83.2608
      81 -83.8256      82 -82.2213      83 -82.0157      84 -83.5267      85 -83.8095
      86 -82.8869      87 -81.8415      88 -83.5561      89 -80.1104      90 -83.8288
      91 -82.9094      92 -81.7507      93 -83.5447      94 -83.8124      95 -82.9203
      96 -82.7039      97 -83.5530      98 -62.7346      99 -61.7392     100 -62.4397
     101 -62.7567     102 -61.6819     103 -61.4465     104 -62.4122     105 -62.7406
     106 -61.6626     107 -61.4660     108 -62.4352     109 -62.7576     110 -61.8883
     111 -61.5073     112 -62.4136     113   2.9313     114   3.3374     115   2.8390
     116   2.9362     117   3.3650     118   2.8181     119   4.0125     120   3.9859
     121   2.9273     122   3.3508     123   2.8327     124   2.9327     125   3.3591
     126   2.8313     127   3.8410     128   4.1230
```

Here p = 0.000, and C = −0.082 V with a scatter of 0.166 V, so the correction is 0.000 − 0.4377 × (0.000)² + 0.4377 × (−1.000)² − (−1.000)(−0.082) − (−1)(0.000) = +0.356 eV. Charge −1 then relaxes by (−1376.8380 + (0.356)) − (−1377.2568 + (0.352)) = 0.42 eV.

The level is the difference of the two formation energies, 1.40 − (0.18) = 1.22 eV above the valence band. Between the two relaxed structures the atoms move by ΔQ = √(Σ m Δr²) = 7.33 amu^½ Å, and the furthest by 0.43 Å. ΔQ counts only the supercell's atoms, so the frequency takes the relaxation energies E′ before any correction, 0.386 eV at charge 0 and 0.419 eV at −1. Taking that one coordinate as harmonic, ħω = ħ√(2E′)/ΔQ is then 7.8 and 8.1 meV. The Huang–Rhys factors, the corrected energies over those, are 64.5 and 52.3. An emission band's width is √(8 ln 2) S_g ħω_g √(coth(ħω_e/2kT)/S_e), where g is the state that it ends in and e the one that it starts from.

| The carrier comes from or goes to the | Zero-phonon line (eV) | Absorption (eV) | Emission (eV) | Width at 300 K (eV) |
|---|---|---|---|---|
| conduction band | 2.23 − 1.22 = 1.01 | 1.01 + 0.50 = 1.51 ± 0.31 | 1.01 − 0.42 = 0.59 ± 0.17 | 0.32 |
| valence band | 1.22 | 1.22 + 0.42 = 1.64 ± 0.17 | 1.22 − 0.50 = 0.72 ± 0.31 | 0.41 |

## The Al interstitial (+2/+1)

Among the native defects, the two relaxed states gave these values.

| State | E_defect − E_perfect (eV) | Far atoms' constant (V) | E_corr (eV) | E_f against the pure elements, at E_F = 0 (eV) |
|---|---|---|---|---|
| Al interstitial at +2 | −3.084 | −0.050 | 1.227 | −0.90 |
| Al interstitial at +1 | −4.963 | −0.046 | 0.328 | −0.82 |

At charge +2, with the atoms of charge +1, VASP ended with these iterations and levels, in eV.

```
       N       E                     dE             d eps       ncg     rms          rms(c)
...
DAV:  25    -0.138581816290E+04   -0.15575E-03   -0.19053E-02  2272   0.291E-01    0.457E-01
DAV:  26    -0.138581873656E+04   -0.57365E-03   -0.96219E-03  2080   0.171E-01    0.501E-01
DAV:  27    -0.138581764146E+04    0.10951E-02   -0.24265E-03  1368   0.141E-01    0.580E-01
DAV:  28    -0.138581551743E+04    0.21240E-02   -0.36240E-03  1408   0.165E-01    0.485E-01
DAV:  29    -0.138581553637E+04   -0.18946E-04   -0.29558E-03  1376   0.129E-01    0.440E-01
DAV:  30    -0.138581559195E+04   -0.55575E-04   -0.43748E-04   896   0.813E-02
   1 F= -.13858156E+04 E0= -.13858088E+04  d E =-.135415E-01  mag=     0.9998

  free  energy   TOTEN  =     -1385.81559195 eV
  energy  without entropy=    -1385.80205049  energy(sigma->0) =    -1385.80882122

 spin component 1
 k-point     1 :       0.1880    0.1870    0.5000
  band No.  band energies     occupation
    364      -2.6893      1.00000
    365      -2.6871      1.00000
    366      -2.6839      1.00000
    367      -2.6776      1.00000
    368      -2.6748      1.00000
    369      -2.6674      1.00000
    370      -0.8548      0.00000
    371      -0.8355      0.00000
    372      -0.8171      0.00000
    373      -0.7983      0.00000
    374       0.2156      0.00000
    375       0.2245      0.00000
 spin component 2
 k-point     1 :       0.1880    0.1870    0.5000
  band No.  band energies     occupation
    363      -2.6681      0.99611
    364      -2.6573      0.97104
    365      -2.6543      0.95392
    366      -2.6531      0.94580
    367      -2.6508      0.92539
    368      -2.6489      0.90456
    369      -2.6233      0.30664
    370      -0.8483      0.00000
    371      -0.8237      0.00000
    372      -0.8044      0.00000
    373      -0.7886      0.00000
    374       0.2329      0.00000
```

This single point took 14 min of wall time on 16 CPU cores. Its potentials at the atoms were these, and are compared with those of the old charge's relaxed cell. Its atoms are O 1 to 80, Al 81 to 97, As 98 to 113 and Xe 114 to 129.

```
       1 -79.5468       2 -83.9827       3 -80.5264       4 -80.6047       5 -80.6769
       6 -80.5962       7 -79.4867       8 -79.4904       9 -79.4674      10 -82.9537
      11 -80.4761      12 -82.9733      13 -79.5493      14 -79.5420      15 -79.5415
      16 -79.5358      17 -80.2594      18 -80.2644      19 -80.3033      20 -84.0390
      21 -79.5714      22 -84.0271      23 -81.2328      24 -81.2307      25 -82.5223
      26 -81.2218      27 -79.4857      28 -79.4776      29 -79.4826      30 -82.9714
      31 -80.7836      32 -82.9558      33 -79.5600      34 -79.5405      35 -79.5443
      36 -79.5460      37 -80.3080      38 -80.3866      39 -80.2542      40 -83.9940
      41 -79.5444      42 -84.0195      43 -80.6491      44 -80.6524      45 -80.6056
      46 -81.0254      47 -79.4759      48 -79.4723      49 -79.4765      50 -82.9476
      51 -80.4118      52 -82.9672      53 -79.5723      54 -79.5400      55 -79.5386
      56 -79.5405      57 -80.2322      58 -80.2245      59 -80.2172      60 -84.0079
      61 -79.5621      62 -83.9948      63 -80.6615      64 -81.0488      65 -80.6736
      66 -80.6556      67 -79.5170      68 -79.4950      69 -79.5163      70 -82.9651
      71 -80.4624      72 -82.9492      73 -79.5660      74 -79.5411      75 -79.5405
      76 -79.5468      77 -80.3511      78 -80.2542      79 -80.3548      80 -84.0302
      81 -82.5106      82 -83.7851      83 -83.3032      84 -82.5276      85 -82.5034
      86 -84.3294      87 -83.5474      88 -82.5274      89 -82.5072      90 -83.5759
      91 -83.3711      92 -82.5251      93 -82.5138      94 -83.7792      95 -83.3588
      96 -82.5230      97 -86.3612      98 -61.4196      99 -62.5072     100 -62.2407
     101 -61.4448     102 -61.4451     103 -63.4334     104 -62.3720     105 -61.4503
     106 -61.4155     107 -62.6786     108 -62.1860     109 -61.4465     110 -61.4231
     111 -62.6887     112 -62.2344     113 -61.4493     114   2.7032     115   3.0718
     116   3.9041     117   3.2249     118   2.1287     119   3.6848     120   3.9492
     121   3.9512     122   3.4392     123   2.0682     124   3.8152     125   3.4543
     126   3.1797     127   3.8684     128   3.9526     129   3.9540
```

Here p = −0.356, and C = 0.360 V with a scatter of 0.435 V, so the correction is 0.328 − 0.4377 × (0.644)² + 0.4377 × (1.644)² − (1.644)(0.360) − (+1)(−0.046) = +0.784 eV. Charge +2 then relaxes by (−1385.8088 + (0.784)) − (−1386.4547 + (1.227)) = 0.20 eV. At these atoms the hole is spread widely enough to count as a band's, so the defect's own relaxation energy may be larger than this.

At charge +1, with the atoms of charge +2, VASP ended with these iterations and levels, in eV.

```
       N       E                     dE             d eps       ncg     rms          rms(c)
DAV:   1    -0.138755474448E+04   -0.13876E+04   -0.65674E-02  1880   0.352E-01    0.821E-01
DAV:   2    -0.138755409361E+04    0.65086E-03   -0.26369E-03   976   0.146E-01    0.830E-01
DAV:   3    -0.138755307373E+04    0.10199E-02   -0.52660E-04   864   0.113E-01
   1 F= -.13875531E+04 E0= -.13875531E+04  d E =-.902857E-05  mag=    -0.0000

  free  energy   TOTEN  =     -1387.55307373 eV
  energy  without entropy=    -1387.55306470  energy(sigma->0) =    -1387.55306921

 spin component 1
 k-point     1 :       0.1880    0.1870    0.5000
  band No.  band energies     occupation
    364      -2.7278      1.00000
    365      -2.7100      1.00000
    366      -2.6739      1.00000
    367      -2.6492      1.00000
    368      -2.6295      1.00000
    369      -0.8288      1.00000
    370      -0.6779      0.00000
    371      -0.6572      0.00000
    372      -0.5638      0.00000
    373      -0.5541      0.00000
    374       0.0726      0.00000
    375       0.0772      0.00000
 spin component 2
 k-point     1 :       0.1880    0.1870    0.5000
  band No.  band energies     occupation
    364      -2.7279      1.00000
    365      -2.7116      1.00000
    366      -2.6740      1.00000
    367      -2.6503      1.00000
    368      -2.6295      1.00000
    369      -0.8382      0.99992
    370      -0.7313      0.00008
    371      -0.6656      0.00000
    372      -0.6184      0.00000
    373      -0.5695      0.00000
    374       0.0693      0.00000
    375       0.0757      0.00000
```

This single point took 46 min of wall time on 16 CPU cores. Its potentials at the atoms were these, and are compared with those of the old charge's relaxed cell. Its atoms are O 1 to 80, Al 81 to 97, As 98 to 113 and Xe 114 to 129.

```
       1 -79.7093       2 -83.7225       3 -80.5677       4 -80.5522       5 -80.6312
       6 -80.5548       7 -79.5779       8 -79.5825       9 -79.5614      10 -83.1221
      11 -80.5263      12 -83.1088      13 -79.7017      14 -79.5798      15 -79.5923
      16 -79.5783      17 -80.4388      18 -80.4572      19 -80.4519      20 -83.6575
      21 -79.7065      22 -83.6717      23 -81.0782      24 -81.0992      25 -81.9135
      26 -81.0566      27 -79.5716      28 -79.5852      29 -79.5604      30 -83.1115
      31 -80.7353      32 -83.1186      33 -79.7135      34 -79.5858      35 -79.6066
      36 -79.5922      37 -80.4692      38 -80.5101      39 -80.4452      40 -83.7098
      41 -79.7007      42 -83.6903      43 -80.6237      44 -80.5995      45 -80.5433
      46 -80.7306      47 -79.5845      48 -79.5824      49 -79.5660      50 -83.1148
      51 -80.4707      52 -83.1160      53 -79.7119      54 -79.5965      55 -79.5838
      56 -79.5870      57 -80.4054      58 -80.3887      59 -80.4070      60 -83.6258
      61 -79.6877      62 -83.6343      63 -80.6558      64 -80.7593      65 -80.6628
      66 -80.6042      67 -79.5836      68 -79.5776      69 -79.5807      70 -83.1191
      71 -80.5332      72 -83.1112      73 -79.6929      74 -79.5934      75 -79.5860
      76 -79.5911      77 -80.5152      78 -80.4541      79 -80.5206      80 -83.6765
      81 -82.6461      82 -83.7725      83 -83.5086      84 -82.6565      85 -82.6388
      86 -84.1366      87 -83.7064      88 -82.6695      89 -82.6472      90 -83.5845
      91 -83.5543      92 -82.6560      93 -82.6380      94 -83.7889      95 -83.5551
      96 -82.6505      97 -84.2937      98 -61.5403      99 -62.4949     100 -62.4122
     101 -61.5538     102 -61.5494     103 -63.1566     104 -62.5182     105 -61.5622
     106 -61.5453     107 -62.5781     108 -62.3546     109 -61.5611     110 -61.5347
     111 -62.6078     112 -62.4209     113 -61.5585     114   2.5002     115   3.1776
     116   3.9032     117   3.3850     118   2.1435     119   3.9765     120   3.9092
     121   3.9222     122   3.4481     123   2.1586     124   3.9055     125   3.4916
     126   3.1588     127   3.9009     128   3.9225     129   3.9097
```

Here p = −0.711, and C = −0.170 V with a scatter of 0.222 V, so the correction is 1.227 − 0.4377 × (1.289)² + 0.4377 × (0.289)² − (0.289)(−0.170) − (−1)(−0.050) = +0.536 eV. Charge +1 then relaxes by (−1387.5531 + (0.536)) − (−1388.3336 + (0.328)) = 0.99 eV.

The level is the difference of the two formation energies, −0.82 − (−0.90) = 0.08 eV above the valence band. A carrier spread out at the other charge's atoms, so the marked energies may be only bounds, with no band shape.

| The carrier comes from or goes to the | Zero-phonon line (eV) | Absorption (eV) | Emission (eV) | Width at 300 K (eV) |
|---|---|---|---|---|
| conduction band | 2.23 − 0.08 = 2.15 | 2.15 + 0.20 = 2.35 ± 0.78 or more | 2.15 − 0.99 = 1.16 ± 0.51 |  |
| valence band | 0.08 | 0.08 + 0.99 = 1.07 ± 0.51 | 0.08 − 0.20 = −0.12 ± 0.78 or less (so no light) |  |

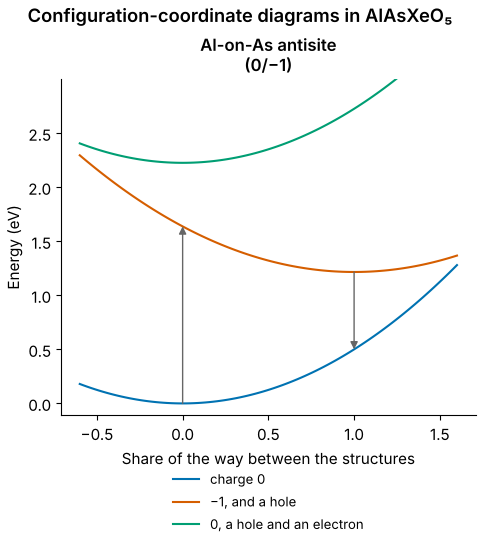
For one transition that has a band shape, each charge state's energy along the straight line between the two relaxed structures, drawn as a parabola through its two calculated points. The arrow up is absorption of an electron from the valence band into the defect, and any arrow down is emission as a hole is caught. The green curve is the blue one raised by the gap.

## Limits

Only two points fix each parabola, so a large change of structure is described roughly. No transition's strength was calculated, nor the rate at which it would pass without light, so these are where bands would lie and not how bright they would be. An absorption above the gap would be hidden by the crystal's own. The error bars leave out the cell's size and the functional. The As-on-Al antisite (+1/0) and Al vacancy (0/−1) are left out, as the orbital that would be filled or emptied is centred far from the defect.
